# The electronic structure of Mn5Co3F26, state by state (part 2 of 2)

The nominal charges in Mn5Co3F26 are Mn +4, Co +2 and F -1. A search with a learned interatomic potential found its low states, of which a few were chosen to stand for the rest. The states were relaxed in DFT (VASP 6.6.1, r²SCAN+rVV10, PAW, a cutoff of 600 eV, no spin-orbit coupling and no U), keeping their symmetry. They were picked by the potential's energies, as the lowest states of the close polymorphs and of some unlike ones, with samples of the orderings, so some low states are left out. The relaxations used a coarser k-mesh than the final energies and bands. Spins started parallel, so other magnetic orders weren't tried here. A structure is given by its space group, its conventional cell in Å and degrees, and one atom of each site, with its Wyckoff position and fractional coordinates. Wave vectors and meshes refer to the primitive cell that was calculated, which isn't always the one printed. An atom's neighbours are those within 1.2 times the distance of its nearest, with each distance scaled by the two atoms' covalent radii, and any within the sum of those radii.

F2-17, an ordering of polymorph F2, has 34 atoms in the cell that was calculated.
Relaxed:
P1; a 4.968, b 5.245, c 15.487, α 90.3, β 98.9, γ 90.0
Mn 0.422 0.638 0.749
Mn 0.655 0.661 0.223
Mn 0.798 0.192 0.517
Mn 0.307 0.692 0.516
Mn 0.149 0.161 0.223
Co 0.534 0.647 0.987
Co 0.919 0.137 0.750
Co 0.035 0.145 0.985
F 0.134 0.459 0.777
F 0.931 0.858 0.190
F 0.575 0.342 0.720
F 0.476 0.953 0.249
F 0.519 0.005 0.552
F 0.472 0.682 0.108
F 0.593 0.613 0.860
F 0.968 0.896 0.493
F 0.366 0.713 0.411
F 0.199 0.445 0.958
F 0.873 0.844 0.012
F 0.239 0.666 0.635
F 0.640 0.486 0.551
F 0.723 0.347 0.011
F 0.826 0.372 0.190
F 0.086 0.144 0.329
F 0.264 0.934 0.775
F 0.984 0.166 0.632
F 0.827 0.641 0.328
F 0.212 0.180 0.108
F 0.851 0.111 0.865
F 0.088 0.379 0.492
F 0.625 0.214 0.413
F 0.706 0.815 0.719
F 0.369 0.466 0.249
F 0.345 0.944 0.957
Mn has 6 F at 1.70–1.98 Å; Co has 6 F at 1.84–2.05 Å.
By those neighbours, the Mn polyhedra share corners with one another and form sheets; the Co polyhedra share corners with one another and form sheets. All the bonds between cations and anions together form sheets.
Volume 11.72 Å³/atom. Energy +17.6 meV/atom above DFT's lowest, where the learned potential had +5.2 above its own lowest of these.
On the final k-mesh, 7×7×2, the largest force is 0.031 eV/Å.
It is a metal, with 0.169 states per eV and atom at the Fermi level (0.039 up and 0.130 down), whose weight in the atoms' spheres is 67% Co d, 18% Mn d and 13% F p.
The net moment's size is 27.71 μB for the 34 atoms, with F 0.03 to 0.21, Mn 2.82 to 3.55 and Co 2.88 to 3.20 in the atoms' spheres.
The relaxation and the bands in r²SCAN+rVV10 took 18577 s on 60 CPU cores (AMD EPYC).

F2-9, an ordering of polymorph F2, has 34 atoms in the cell that was calculated.
Its relaxation, from the learned potential's structure, with the volume in Å³/atom, the pressure in GPa, the largest force in eV/Å and the energy in meV/atom above the last step's:
12.032 +1.08 0.364 +16.07
11.793 +1.33 0.641 +15.11
11.508 +1.00 0.749 +13.70
11.390 +0.49 1.089 +11.26
11.252 +0.82 0.817 +10.95
11.681 -0.70 0.772 +5.63
11.661 +0.22 0.687 +4.43
11.572 +0.30 0.444 +2.17
11.532 +0.48 0.276 +1.86
11.550 +0.75 0.234 +0.85
11.609 +0.20 0.165 +0.39
11.573 +0.40 0.145 +0.33
11.568 +0.58 0.098 +0.16
11.586 +0.57 0.060 0.00
11.638 +0.24 0.047 -0.14
11.621 +0.42 0.021 -0.13
11.621 +0.34 0.128 +0.29
11.855 -0.32 0.131 +0.30
11.740 -0.04 0.033 0.00
Relaxed:
P1; a 4.962, b 5.254, c 15.484, α 89.8, β 81.4, γ 89.6
Mn 0.334 0.634 0.252
Mn 0.457 0.645 0.013
Mn 0.565 0.663 0.777
Mn 0.200 0.694 0.484
Mn 0.957 0.143 0.013
Co 0.834 0.135 0.252
Co 0.708 0.194 0.487
Co 0.076 0.161 0.772
F 0.652 0.458 0.225
F 0.257 0.852 0.812
F 0.153 0.338 0.277
F 0.758 0.956 0.754
F 0.048 0.985 0.447
F 0.642 0.684 0.892
F 0.278 0.607 0.139
F 0.488 0.876 0.509
F 0.025 0.721 0.587
F 0.766 0.449 0.041
F 0.143 0.835 0.987
F 0.401 0.663 0.366
F 0.928 0.510 0.447
F 0.302 0.348 0.987
F 0.371 0.374 0.810
F 0.245 0.136 0.668
F 0.517 0.928 0.226
F 0.650 0.170 0.371
F 0.491 0.643 0.673
F 0.912 0.180 0.896
F 0.005 0.109 0.128
F 0.367 0.401 0.509
F 0.783 0.218 0.591
F 0.017 0.811 0.278
F 0.877 0.474 0.752
F 0.609 0.941 0.041
Mn has 6 F at 1.70–2.03 Å; Co has 6 F at 1.71–2.04 Å.
By those neighbours, the Mn polyhedra share corners with one another and form sheets; the Co polyhedra share corners with one another and form isolated groups. All the bonds between cations and anions together form sheets.

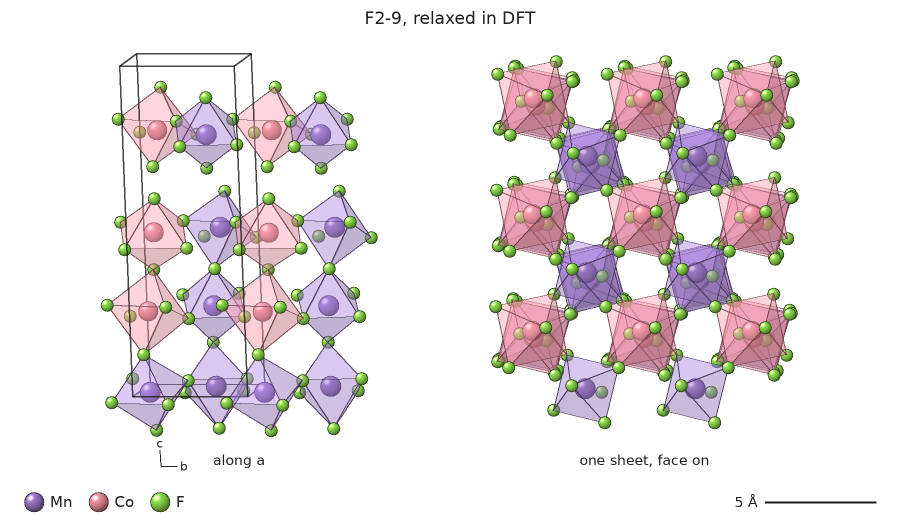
F2-9, relaxed in DFT, seen along a (left) and as one sheet, face on (right), with its conventional cell outlined. Polyhedra are drawn round Mn and Co.

Volume 11.74 Å³/atom. Energy +12.5 meV/atom above DFT's lowest, where the learned potential had +3.1 above its own lowest of these.
On the final k-mesh, 5×5×2, the largest force is 0.035 eV/Å.
The gap is 0.17 eV, and the smallest direct one 0.19 eV.
The valence top lies at k = (0.000, 0.400, 0.000) in the calculated cell's axes in the down spin, and is 90% Co d and 8% F p. Its inverse masses along x, y and z are 0.07, 0.19 and 0.02 per electron mass.
The conduction bottom lies at k = (-0.400, 0.200, 0.000) in the calculated cell's axes in the down spin, and is 80% Co d and 17% F p. Its inverse masses along x, y and z are 0.02, 0.03 and 0.02 per electron mass.
The net moment's size is 28.00 μB for the 34 atoms, with F 0.03 to 0.41, Mn 2.76 to 3.69 and Co 2.73 to 3.17 in the atoms' spheres.
The relaxation and the bands in r²SCAN+rVV10 took 25584 s on 60 CPU cores (Intel(R) Xeon(R) Processor).
The density of states per eV and atom, smeared by 0.1 eV, against the energy in eV from the valence top. An orbital's share counts only what lies in the atoms' spheres. Energies with no states are left out. Columns: total, F p, Mn d, Co d, up, down.
-8.0: 0.23 0.11 0.03 0.05 0.23 0.00
-7.8: 0.39 0.21 0.06 0.04 0.39 0.00
-7.6: 0.53 0.29 0.07 0.06 0.45 0.08
-7.4: 0.61 0.37 0.07 0.03 0.33 0.28
-7.2: 0.62 0.36 0.08 0.04 0.37 0.25
-7.0: 0.88 0.50 0.13 0.07 0.53 0.35
-6.8: 0.88 0.51 0.13 0.07 0.54 0.34
-6.6: 0.93 0.55 0.13 0.07 0.59 0.34
-6.4: 0.94 0.55 0.12 0.08 0.58 0.36
-6.2: 0.99 0.59 0.11 0.07 0.53 0.46
-6.0: 1.08 0.67 0.11 0.07 0.47 0.61
-5.8: 0.94 0.60 0.09 0.06 0.39 0.55
-5.6: 0.76 0.48 0.07 0.05 0.30 0.46
-5.4: 0.71 0.45 0.06 0.05 0.33 0.39
-5.2: 0.74 0.48 0.06 0.04 0.37 0.37
-5.0: 0.78 0.51 0.05 0.05 0.39 0.39
-4.8: 0.80 0.54 0.05 0.05 0.40 0.41
-4.6: 0.90 0.63 0.05 0.05 0.42 0.48
-4.4: 0.98 0.70 0.05 0.05 0.52 0.46
-4.2: 1.14 0.85 0.04 0.05 0.61 0.53
-4.0: 1.39 1.06 0.04 0.05 0.75 0.63
-3.8: 1.56 1.23 0.04 0.06 0.80 0.77
-3.6: 1.51 1.20 0.03 0.06 0.64 0.87
-3.4: 1.17 0.90 0.03 0.07 0.49 0.68
-3.2: 0.82 0.59 0.04 0.09 0.42 0.39
-3.0: 0.67 0.42 0.07 0.10 0.38 0.29
-2.8: 0.91 0.56 0.13 0.12 0.54 0.36
-2.6: 0.89 0.51 0.19 0.09 0.55 0.33
-2.4: 0.55 0.22 0.23 0.05 0.51 0.04
-2.2: 0.40 0.15 0.19 0.03 0.40 0.00
-2.0: 0.52 0.20 0.22 0.06 0.52 0.00
-1.8: 0.48 0.18 0.15 0.12 0.48 0.01
-1.6: 0.33 0.08 0.03 0.19 0.26 0.07
-1.4: 0.25 0.06 0.01 0.16 0.17 0.08
-1.2: 0.17 0.04 0.01 0.11 0.07 0.10
-1.0: 0.16 0.04 0.03 0.07 0.12 0.04
-0.8: 0.08 0.02 0.06 0.00 0.08 0.00
-0.6: 0.07 0.02 0.05 0.00 0.07 0.00
-0.4: 0.09 0.02 0.05 0.01 0.08 0.01
-0.2: 0.16 0.02 0.03 0.10 0.03 0.12
0.0: 0.19 0.02 0.00 0.15 0.00 0.19
0.2: 0.25 0.04 0.01 0.18 0.00 0.24
0.4: 0.09 0.02 0.04 0.03 0.05 0.04
0.6: 0.26 0.05 0.05 0.14 0.07 0.18
0.8: 0.17 0.03 0.05 0.08 0.07 0.10
1.0: 0.24 0.06 0.14 0.02 0.21 0.03
1.2: 0.30 0.06 0.16 0.06 0.16 0.14
1.4: 0.56 0.09 0.36 0.07 0.20 0.36
1.6: 0.47 0.07 0.29 0.07 0.12 0.34
1.8: 0.63 0.11 0.39 0.09 0.21 0.42
2.0: 0.51 0.08 0.30 0.10 0.07 0.44
2.2: 0.33 0.04 0.18 0.09 0.00 0.33
2.4: 0.39 0.04 0.26 0.07 0.00 0.39
2.6: 0.40 0.03 0.31 0.03 0.00 0.40
2.8: 0.29 0.03 0.22 0.01 0.00 0.29
3.0: 0.25 0.03 0.18 0.02 0.00 0.25
3.2: 0.30 0.05 0.19 0.05 0.00 0.30
3.4: 0.30 0.05 0.17 0.07 0.00 0.30
3.6: 0.22 0.04 0.11 0.06 0.00 0.22
3.8: 0.15 0.02 0.07 0.05 0.00 0.15
4.0: 0.06 0.01 0.04 0.02 0.00 0.06
4.2: 0.09 0.01 0.06 0.00 0.00 0.09
4.4: 0.10 0.02 0.07 0.00 0.00 0.10
4.6: 0.06 0.01 0.05 0.00 0.00 0.06
4.8: 0.02 0.00 0.01 0.00 0.00 0.02
6.2: 0.01 0.00 0.00 0.00 0.01 0.00
6.4: 0.02 0.00 0.00 0.00 0.01 0.00
6.6: 0.02 0.00 0.00 0.00 0.02 0.00
6.8: 0.03 0.00 0.00 0.00 0.01 0.02
7.0: 0.02 0.00 0.00 0.00 0.01 0.01
7.2: 0.05 0.00 0.00 0.00 0.03 0.02
7.4: 0.05 0.00 0.00 0.00 0.03 0.01
7.6: 0.06 0.01 0.00 0.00 0.04 0.02
7.8: 0.05 0.01 0.00 0.00 0.02 0.03
8.0: 0.08 0.01 0.00 0.00 0.04 0.04
8.2: 0.08 0.01 0.00 0.00 0.05 0.03
8.4: 0.06 0.01 0.00 0.00 0.04 0.02
8.6: 0.07 0.01 0.00 0.00 0.04 0.04
8.8: 0.12 0.02 0.00 0.00 0.07 0.05
9.0: 0.09 0.01 0.00 0.00 0.06 0.03
9.2: 0.08 0.01 0.00 0.00 0.04 0.04
9.4: 0.14 0.02 0.00 0.00 0.06 0.08
9.6: 0.13 0.02 0.00 0.00 0.08 0.05
9.8: 0.10 0.02 0.00 0.00 0.07 0.03
10.0: 0.16 0.02 0.00 0.00 0.07 0.09
10.2: 0.15 0.02 0.00 0.00 0.08 0.07
10.4: 0.16 0.02 0.00 0.00 0.10 0.06
10.6: 0.20 0.03 0.00 0.00 0.09 0.11
10.8: 0.18 0.03 0.00 0.00 0.11 0.07
11.0: 0.21 0.03 0.00 0.00 0.12 0.09
11.2: 0.22 0.03 0.00 0.00 0.11 0.11
11.4: 0.21 0.03 0.00 0.00 0.10 0.11
11.6: 0.27 0.04 0.00 0.00 0.14 0.13
11.8: 0.22 0.03 0.00 0.00 0.13 0.09
12.0: 0.29 0.04 0.00 0.00 0.16 0.12
12.2: 0.29 0.04 0.00 0.00 0.17 0.12
12.4: 0.28 0.04 0.00 0.00 0.14 0.15
12.6: 0.30 0.04 0.00 0.00 0.15 0.15
12.8: 0.31 0.04 0.00 0.00 0.16 0.15
13.0: 0.30 0.04 0.00 0.00 0.16 0.13
13.2: 0.33 0.04 0.00 0.00 0.16 0.17
13.4: 0.31 0.04 0.00 0.00 0.14 0.16

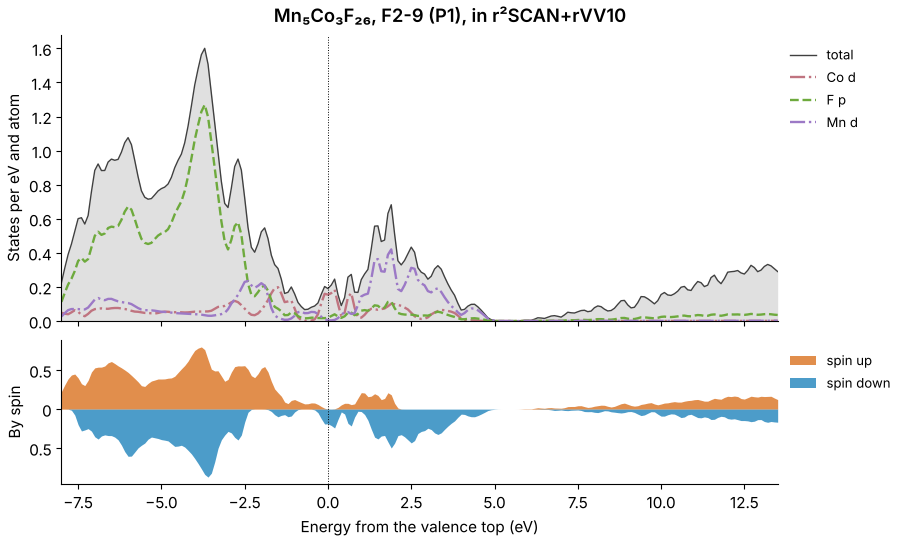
Density of states of F2-9, smeared by 0.1 eV. The gap on the k-mesh is 0.17 eV. The valence top has most weight on Co d, and the conduction bottom on Co d. No bands along a path were calculated for this cell of 34 atoms.

F3-1, one ordering of polymorph F3, has 34 atoms in the cell that was calculated.
Relaxed:
P1; a 4.935, b 5.277, c 16.424, α 98.9, β 90.3, γ 90.0
Mn 0.663 0.644 0.242
Mn 0.677 0.689 0.460
Mn 0.160 0.144 0.243
Mn 0.661 0.502 0.797
Mn 0.156 0.002 0.797
Co 0.166 0.190 0.466
Co 0.160 0.100 0.020
Co 0.653 0.599 0.019
F 0.474 0.326 0.216
F 0.360 0.299 0.772
F 0.347 0.827 0.216
F 0.475 0.783 0.773
F 0.972 0.857 0.428
F 0.278 0.080 0.906
F 0.035 0.122 0.139
F 0.847 0.382 0.429
F 0.794 0.711 0.558
F 0.784 0.622 0.138
F 0.530 0.579 0.905
F 0.536 0.665 0.349
F 0.500 0.995 0.482
F 0.965 0.773 0.998
F 0.844 0.228 0.829
F 0.780 0.431 0.699
F 0.977 0.464 0.271
F 0.281 0.165 0.350
F 0.044 0.929 0.697
F 0.464 0.929 0.049
F 0.848 0.272 0.998
F 0.373 0.518 0.483
F 0.058 0.212 0.565
F 0.846 0.964 0.271
F 0.955 0.711 0.830
F 0.349 0.429 0.050
Mn has 6 F at 1.70–1.97 Å; Co has 6 F at 1.71–2.04 Å.
By those neighbours, the Mn polyhedra share corners with one another and form sheets; the Co polyhedra share corners with one another and form isolated groups and sheets. All the bonds between cations and anions together form sheets.
Volume 12.43 Å³/atom. Energy +28.3 meV/atom above DFT's lowest, where the learned potential had +6.2 above its own lowest of these.
On the final k-mesh, 7×7×2, the largest force is 0.032 eV/Å.
It is a metal, with 0.210 states per eV and atom at the Fermi level (0.060 up and 0.150 down), whose weight in the atoms' spheres is 59% Co d, 22% Mn d and 18% F p.
The net moment's size is 28.70 μB for the 34 atoms, with F 0.02 to 0.40, Mn 2.76 to 3.49 and Co 3.11 to 3.15 in the atoms' spheres.
The relaxation and the bands in r²SCAN+rVV10 took 15140 s on 60 CPU cores (Intel(R) Xeon(R) Processor).

F3-12, an ordering of polymorph F3, has 34 atoms in the cell that was calculated.
Relaxed:
P1; a 4.956, b 5.279, c 16.392, α 80.9, β 89.9, γ 89.9
Mn 0.329 0.690 0.537
Mn 0.330 0.495 0.202
Mn 0.841 0.103 0.979
Mn 0.837 0.994 0.203
Mn 0.338 0.603 0.979
Co 0.344 0.652 0.756
Co 0.837 0.152 0.755
Co 0.837 0.191 0.533
F 0.519 0.340 0.787
F 0.636 0.301 0.223
F 0.662 0.841 0.787
F 0.510 0.781 0.222
F 0.040 0.862 0.571
F 0.722 0.074 0.089
F 0.961 0.130 0.873
F 0.153 0.385 0.570
F 0.202 0.712 0.439
F 0.217 0.630 0.873
F 0.457 0.574 0.089
F 0.473 0.666 0.644
F 0.510 0.993 0.511
F 0.032 0.776 0.006
F 0.154 0.217 0.172
F 0.222 0.423 0.301
F 0.018 0.461 0.733
F 0.713 0.166 0.643
F 0.933 0.922 0.303
F 0.534 0.928 0.954
F 0.146 0.276 0.006
F 0.626 0.516 0.510
F 0.953 0.212 0.434
F 0.164 0.962 0.733
F 0.033 0.697 0.171
F 0.645 0.428 0.954
Mn has 6 F at 1.70–1.98 Å; Co has 6 F at 1.71–2.02 Å.
By those neighbours, the Mn polyhedra share corners with one another and form isolated groups and sheets; the Co polyhedra share corners with one another and form sheets. All the bonds between cations and anions together form sheets.
Volume 12.46 Å³/atom. Energy +31.0 meV/atom above DFT's lowest, where the learned potential had +7.5 above its own lowest of these.
On the final k-mesh, 7×7×2, the largest force is 0.031 eV/Å.
It is a metal, with 0.113 states per eV and atom at the Fermi level (0.060 up and 0.054 down), whose weight in the atoms' spheres is 42% Co d, 37% Mn d and 19% F p.
The net moment's size is 29.16 μB for the 34 atoms, with F 0.02 to 0.39, Mn 2.77 to 3.55 and Co 3.17 in the atoms' spheres.
The relaxation and the bands in r²SCAN+rVV10 took 10915 s on 60 CPU cores (Intel(R) Xeon(R) Processor).

F3-18, an ordering of polymorph F3, has 34 atoms in the cell that was calculated.
Relaxed:
P1; a 4.916, b 5.258, c 16.373, α 99.2, β 90.0, γ 90.0
Mn 0.668 0.687 0.463
Mn 0.666 0.497 0.798
Mn 0.163 0.187 0.464
Mn 0.155 0.106 0.020
Mn 0.158 0.996 0.797
Co 0.661 0.649 0.242
Co 0.164 0.148 0.243
Co 0.657 0.607 0.021
F 0.485 0.333 0.213
F 0.357 0.304 0.775
F 0.336 0.834 0.212
F 0.490 0.786 0.776
F 0.964 0.864 0.430
F 0.279 0.082 0.912
F 0.033 0.127 0.125
F 0.851 0.379 0.430
F 0.794 0.709 0.561
F 0.789 0.628 0.130
F 0.543 0.579 0.908
F 0.530 0.663 0.356
F 0.482 0.993 0.490
F 0.987 0.799 0.993
F 0.839 0.216 0.828
F 0.778 0.421 0.698
F 0.987 0.461 0.268
F 0.294 0.161 0.356
F 0.059 0.921 0.697
F 0.460 0.944 0.046
F 0.852 0.267 0.993
F 0.366 0.509 0.490
F 0.048 0.212 0.563
F 0.835 0.965 0.270
F 0.968 0.696 0.829
F 0.326 0.415 0.046
Mn has 6 F at 1.70–1.97 Å; Co has 6 F at 1.85–2.03 Å.
By those neighbours, the Mn polyhedra share corners with one another and form sheets; the Co polyhedra share corners with one another and form sheets. All the bonds between cations and anions together form sheets.
Volume 12.29 Å³/atom. Energy +24.1 meV/atom above DFT's lowest, where the learned potential had +8.8 above its own lowest of these.
On the final k-mesh, 7×7×2, the largest force is 0.024 eV/Å.
It is a metal, with 0.168 states per eV and atom at the Fermi level (0.044 up and 0.124 down), whose weight in the atoms' spheres is 64% Co d, 20% Mn d and 14% F p.
The net moment's size is 27.72 μB for the 34 atoms, with F 0.03 to 0.21, Mn 2.82 to 3.54 and Co 2.88 to 3.19 in the atoms' spheres.
The relaxation and the bands in r²SCAN+rVV10 took 15599 s on 60 CPU cores (AMD EPYC), not counting earlier runs of it.

F3-7, an ordering of polymorph F3, has 34 atoms in the cell that was calculated.
Relaxed:
P1; a 4.911, b 5.258, c 16.436, α 98.4, β 91.4, γ 90.3
Mn 0.663 0.353 0.756
Mn 0.685 0.496 0.201
Mn 0.135 0.813 0.540
Mn 0.168 0.899 0.980
Mn 0.667 0.398 0.979
Co 0.645 0.312 0.534
Co 0.163 0.854 0.758
Co 0.176 0.000 0.207
F 0.497 0.660 0.784
F 0.383 0.692 0.226
F 0.362 0.189 0.785
F 0.511 0.210 0.226
F 0.963 0.120 0.571
F 0.282 0.925 0.091
F 0.046 0.877 0.873
F 0.841 0.641 0.573
F 0.748 0.296 0.435
F 0.795 0.372 0.861
F 0.543 0.421 0.094
F 0.532 0.334 0.649
F 0.435 0.987 0.514
F 0.977 0.239 0.005
F 0.858 0.774 0.170
F 0.814 0.569 0.300
F 0.965 0.519 0.729
F 0.283 0.835 0.646
F 0.077 0.074 0.306
F 0.483 0.068 0.953
F 0.853 0.726 0.004
F 0.310 0.506 0.515
F 0.000 0.793 0.442
F 0.829 0.045 0.731
F 0.980 0.296 0.170
F 0.360 0.559 0.950
Mn has 6 F at 1.71–2.03 Å; Co has 6 F at 1.71–2.00 Å.
By those neighbours, the Mn polyhedra share corners with one another and form isolated groups and sheets; no two Co share an anion. All the bonds between cations and anions together form sheets.
Volume 12.34 Å³/atom. Energy +18.0 meV/atom above DFT's lowest, where the learned potential had +7.0 above its own lowest of these.
On the final k-mesh, 7×7×2, the largest force is 0.028 eV/Å.
The gap is 0.22 eV, and the smallest direct one 0.23 eV.
The valence top lies at k = (0.000, 0.429, 0.500) in the calculated cell's axes in the down spin, and is 90% Co d and 8% F p. Its inverse masses along x, y and z are 0.12, 0.18 and 0.01 per electron mass.
The conduction bottom lies at k = (-0.429, 0.286, 0.000) in the calculated cell's axes in the down spin, and is 80% Co d and 17% F p. Its inverse masses along x, y and z are 0.02, 0.04 and 0.02 per electron mass.
The net moment's size is 28.00 μB for the 34 atoms, with F 0.04 to 0.41, Mn 2.76 to 3.69 and Co 2.72 to 3.15 in the atoms' spheres.
The relaxation and the bands in r²SCAN+rVV10 took 6231 s on 60 CPU cores (AMD EPYC), not counting earlier runs of it.

S13, an ordered state, assigned to no polymorph, has 34 atoms in the cell that was calculated.
Its relaxation, from the learned potential's structure, with the volume in Å³/atom, the pressure in GPa, the largest force in eV/Å and the energy in meV/atom above the last step's:
11.996 +0.94 0.634 +14.21
11.758 +1.42 0.662 +13.81
11.762 -0.37 0.720 +11.07
11.895 -1.47 0.697 +6.97
11.845 -0.62 0.437 +3.70
11.745 +0.07 0.836 +3.28
11.728 +0.71 0.614 +2.05
11.728 +0.71 0.562 +2.44
11.495 +1.34 0.554 +2.99
11.888 +0.22 1.164 +3.82
11.661 +0.19 0.504 +1.60
11.753 -0.13 0.191 +0.26
11.732 +0.11 0.058 +0.08
11.741 +0.10 0.059 +0.04
11.733 +0.15 0.016 0.00
Relaxed:
P1; a 4.944, b 5.251, c 15.542, α 90.4, β 98.6, γ 90.3
Mn 0.580 0.692 0.250
Mn 0.838 0.136 0.783
Mn 0.712 0.627 0.482
Mn 0.964 0.201 0.014
Mn 0.080 0.191 0.251
Co 0.205 0.126 0.487
Co 0.464 0.700 0.013
Co 0.346 0.636 0.779
F 0.928 0.488 0.279
F 0.563 0.320 0.818
F 0.392 0.388 0.221
F 0.004 0.430 0.758
F 0.545 0.921 0.507
F 0.037 0.170 0.901
F 0.901 0.229 0.127
F 0.988 0.812 0.446
F 0.883 0.606 0.585
F 0.149 0.907 0.041
F 0.782 0.495 0.987
F 0.516 0.653 0.365
F 0.421 0.444 0.507
F 0.649 0.023 0.986
F 0.688 0.845 0.818
F 0.416 0.611 0.674
F 0.762 0.998 0.279
F 0.266 0.150 0.370
F 0.668 0.107 0.679
F 0.289 0.666 0.894
F 0.636 0.729 0.136
F 0.867 0.335 0.448
F 0.133 0.105 0.591
F 0.228 0.894 0.221
F 0.130 0.956 0.758
F 0.280 0.378 0.043
Mn has 6 F at 1.70–2.03 Å; Co has 6 F at 1.71–2.03 Å.
By those neighbours, the Mn polyhedra share corners with one another and form sheets; the Co polyhedra share corners with one another and form isolated groups. All the bonds between cations and anions together form sheets.

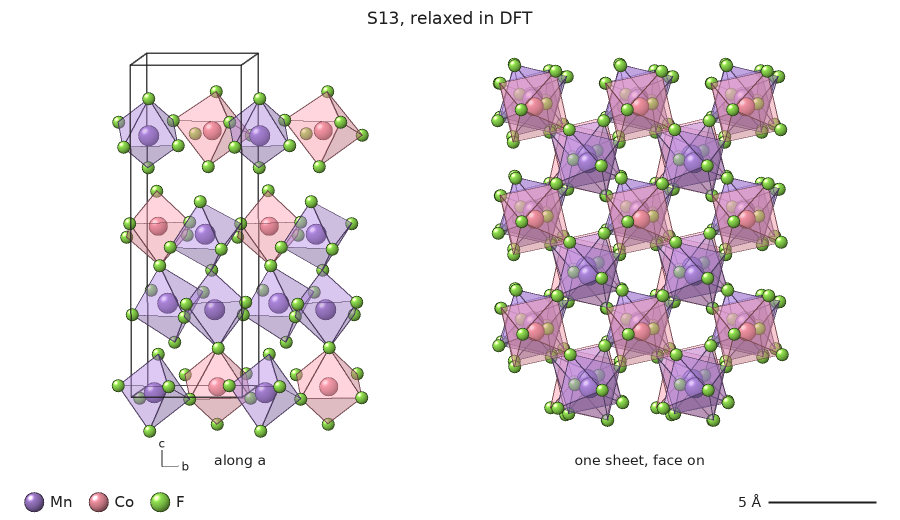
S13, relaxed in DFT, seen along a (left) and as one sheet, face on (right), with its conventional cell outlined. Polyhedra are drawn round Mn and Co.

Volume 11.73 Å³/atom. Energy +12.9 meV/atom above DFT's lowest, where the learned potential had +2.0 above its own lowest of these.
On the final k-mesh, 7×6×2, the largest force is 0.020 eV/Å.
The gap is 0.31 eV, and the smallest direct one 0.32 eV.
The valence top lies at k = (0.429, 0.000, 0.500) in the calculated cell's axes in the down spin, and is 90% Co d and 9% F p. Its inverse masses along x, y and z are 0.08, 0.16 and 0.01 per electron mass.
The conduction bottom lies at k = (0.429, 0.333, 0.500) in the calculated cell's axes in the down spin, and is 80% Co d and 17% F p. Its inverse masses along x, y and z are 0.02, 0.04 and 0.01 per electron mass.
The net moment's size is 28.00 μB for the 34 atoms, with F 0.03 to 0.39, Mn 2.76 to 3.69 and Co 2.75 to 3.17 in the atoms' spheres.
The relaxation and the bands in r²SCAN+rVV10 took 221.17 CPU core-hours.
The density of states per eV and atom, smeared by 0.1 eV, against the energy in eV from the valence top. An orbital's share counts only what lies in the atoms' spheres. Energies with no states are left out. Columns: total, F p, Mn d, Co d, up, down.
-8.0: 0.23 0.11 0.03 0.04 0.23 0.00
-7.8: 0.43 0.23 0.06 0.06 0.42 0.00
-7.6: 0.63 0.35 0.09 0.06 0.54 0.09
-7.4: 0.66 0.40 0.08 0.03 0.39 0.27
-7.2: 0.59 0.36 0.07 0.03 0.28 0.31
-7.0: 0.88 0.50 0.13 0.06 0.50 0.38
-6.8: 0.89 0.51 0.13 0.07 0.56 0.33
-6.6: 0.92 0.53 0.12 0.08 0.60 0.31
-6.4: 0.92 0.54 0.11 0.09 0.58 0.35
-6.2: 1.02 0.62 0.11 0.07 0.50 0.52
-6.0: 1.04 0.65 0.10 0.06 0.44 0.60
-5.8: 0.92 0.57 0.09 0.05 0.38 0.53
-5.6: 0.81 0.51 0.07 0.05 0.34 0.47
-5.4: 0.74 0.47 0.06 0.05 0.38 0.36
-5.2: 0.79 0.51 0.07 0.05 0.40 0.39
-5.0: 0.74 0.49 0.05 0.05 0.37 0.37
-4.8: 0.81 0.55 0.05 0.05 0.39 0.42
-4.6: 0.91 0.64 0.04 0.05 0.44 0.47
-4.4: 1.04 0.75 0.04 0.05 0.51 0.53
-4.2: 1.19 0.89 0.04 0.05 0.66 0.54
-4.0: 1.41 1.08 0.04 0.05 0.79 0.62
-3.8: 1.58 1.25 0.04 0.05 0.79 0.79
-3.6: 1.38 1.10 0.03 0.05 0.51 0.87
-3.4: 1.00 0.78 0.03 0.06 0.42 0.59
-3.2: 0.84 0.58 0.05 0.10 0.45 0.39
-3.0: 0.81 0.51 0.09 0.11 0.47 0.35
-2.8: 0.97 0.61 0.13 0.12 0.55 0.42
-2.6: 0.78 0.40 0.21 0.09 0.57 0.21
-2.4: 0.50 0.18 0.23 0.05 0.48 0.01
-2.2: 0.42 0.15 0.21 0.03 0.42 0.00
-2.0: 0.50 0.19 0.23 0.05 0.50 0.00
-1.8: 0.43 0.14 0.10 0.16 0.43 0.00
-1.6: 0.36 0.11 0.04 0.19 0.30 0.06
-1.4: 0.22 0.04 0.01 0.15 0.11 0.10
-1.2: 0.17 0.03 0.01 0.11 0.06 0.10
-1.0: 0.13 0.04 0.02 0.06 0.11 0.03
-0.8: 0.08 0.02 0.05 0.00 0.08 0.00
-0.6: 0.07 0.02 0.05 0.00 0.07 0.00
-0.4: 0.12 0.03 0.06 0.02 0.10 0.02
-0.2: 0.16 0.01 0.02 0.12 0.02 0.14
0.0: 0.13 0.01 0.00 0.11 0.00 0.13
0.2: 0.12 0.02 0.01 0.09 0.01 0.11
0.4: 0.27 0.05 0.06 0.15 0.08 0.20
0.6: 0.27 0.05 0.04 0.16 0.06 0.21
0.8: 0.16 0.04 0.06 0.06 0.09 0.08
1.0: 0.17 0.04 0.11 0.01 0.16 0.01
1.2: 0.40 0.08 0.24 0.05 0.22 0.17
1.4: 0.62 0.10 0.40 0.08 0.20 0.43
1.6: 0.46 0.07 0.27 0.08 0.13 0.33
1.8: 0.69 0.12 0.42 0.10 0.21 0.48
2.0: 0.39 0.05 0.21 0.10 0.02 0.36
2.2: 0.33 0.04 0.18 0.09 0.00 0.33
2.4: 0.41 0.04 0.27 0.07 0.00 0.41
2.6: 0.36 0.03 0.28 0.02 0.00 0.36
2.8: 0.28 0.03 0.22 0.01 0.00 0.28
3.0: 0.30 0.04 0.21 0.03 0.00 0.30
3.2: 0.28 0.05 0.16 0.06 0.00 0.28
3.4: 0.29 0.05 0.16 0.07 0.00 0.29
3.6: 0.20 0.03 0.10 0.05 0.00 0.20
3.8: 0.14 0.02 0.07 0.04 0.00 0.14
4.0: 0.07 0.01 0.04 0.02 0.00 0.07
4.2: 0.10 0.02 0.07 0.01 0.00 0.10
4.4: 0.10 0.02 0.08 0.00 0.00 0.10
4.6: 0.04 0.01 0.03 0.00 0.00 0.04
4.8: 0.01 0.00 0.01 0.00 0.00 0.01
6.0: 0.01 0.00 0.00 0.00 0.01 0.00

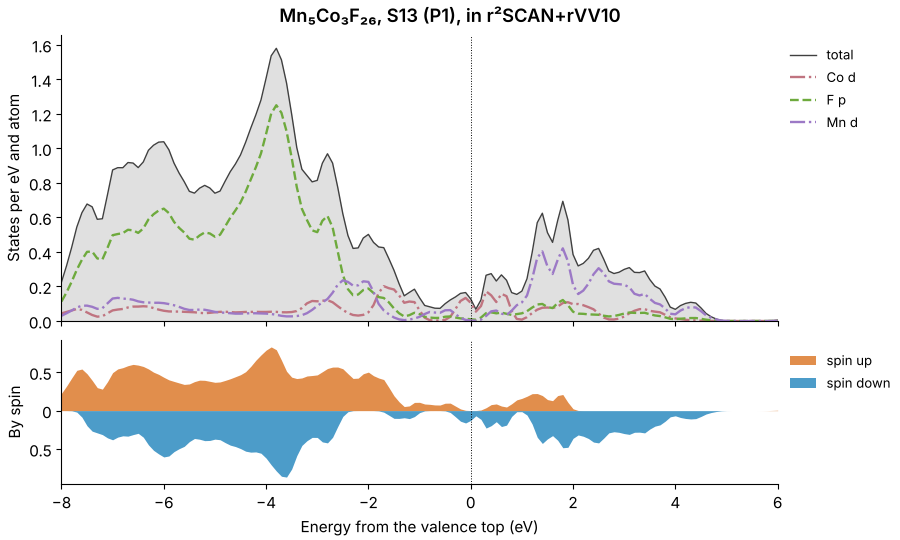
Density of states of S13, smeared by 0.1 eV. The gap on the k-mesh is 0.31 eV. The valence top has most weight on Co d, and the conduction bottom on Co d. No bands along a path were calculated for this cell of 34 atoms.

S301, an ordered state, has 34 atoms in the cell that was calculated.
Relaxed:
P1; a 7.439, b 8.188, c 9.140, α 76.9, β 66.0, γ 63.8
Mn 0.055 0.886 0.002
Mn 0.763 0.104 0.377
Mn 0.310 0.384 0.996
Mn 0.353 0.668 0.625
Mn 0.560 0.879 0.000
Co 0.868 0.657 0.618
Co 0.259 0.108 0.378
Co 0.810 0.385 0.998
F 0.476 0.120 0.930
F 0.828 0.868 0.952
F 0.627 0.612 0.609
F 0.138 0.645 0.067
F 0.045 0.567 0.435
F 0.636 0.812 0.801
F 0.743 0.295 0.228
F 0.686 0.230 0.533
F 0.347 0.472 0.774
F 0.046 0.055 0.332
F 0.856 0.949 0.212
F 0.553 0.399 0.977
F 0.776 0.902 0.510
F 0.973 0.125 0.935
F 0.290 0.894 0.050
F 0.072 0.729 0.656
F 0.644 0.641 0.073
F 0.432 0.546 0.465
F 0.258 0.816 0.794
F 0.260 0.300 0.214
F 0.066 0.214 0.549
F 0.905 0.471 0.778
F 0.488 0.146 0.407
F 0.480 0.950 0.202
F 0.069 0.368 0.015
F 0.352 0.871 0.496
Mn has 6 F at 1.71–2.05 Å; Co has 6 F at 1.71–2.02 Å.
By those neighbours, the Mn polyhedra share corners with one another and form sheets; the Co polyhedra share corners with one another and form isolated groups. All the bonds between cations and anions together form a three-dimensional network.
Volume 13.40 Å³/atom. Energy +40.3 meV/atom above DFT's lowest, where the learned potential had +24.5 above its own lowest of these.
On the final k-mesh, 4×3×3, the largest force is 0.030 eV/Å.
The gap is 0.07 eV, and direct to within 0.005 eV.
The valence top lies at k = (0.500, 0.000, 0.333) in the calculated cell's axes in the down spin, and is 90% Co d and 9% F p. Its inverse masses along x, y and z are 0.18, 0.05 and 0.01 per electron mass.
The conduction bottom lies at k = (0.500, -0.333, 0.333) in the calculated cell's axes in the down spin, and is 82% Co d and 16% F p. Its inverse masses along x, y and z are 0.02, 0.01 and 0.01 per electron mass.
The net moment's size is 28.00 μB for the 34 atoms, with F 0.04 to 0.38, Mn 2.78 to 3.64 and Co 2.76 to 3.15 in the atoms' spheres.
The relaxation and the bands in r²SCAN+rVV10 took 13554 s on 60 CPU cores (Intel(R) Xeon(R) Processor), not counting earlier runs of it.

S396, an ordered state of polymorph S301, has 34 atoms in the cell that was calculated.
Relaxed:
P1; a 7.435, b 8.187, c 9.216, α 76.7, β 66.7, γ 63.5
Mn 0.155 0.333 0.368
Mn 0.947 0.116 0.996
Mn 0.239 0.902 0.624
Mn 0.654 0.331 0.368
Mn 0.738 0.900 0.624
Co 0.693 0.620 0.997
Co 0.446 0.116 0.996
Co 0.200 0.612 0.994
F 0.535 0.871 0.064
F 0.681 0.129 0.045
F 0.875 0.374 0.390
F 0.857 0.357 0.932
F 0.074 0.453 0.528
F 0.249 0.182 0.207
F 0.279 0.707 0.767
F 0.427 0.788 0.461
F 0.616 0.526 0.224
F 0.446 0.957 0.657
F 0.016 0.055 0.797
F 0.947 0.617 0.995
F 0.161 0.122 0.503
F 0.037 0.875 0.061
F 0.212 0.103 0.947
F 0.446 0.276 0.335
F 0.358 0.361 0.929
F 0.466 0.446 0.531
F 0.877 0.177 0.196
F 0.750 0.705 0.768
F 0.819 0.781 0.463
F 0.143 0.527 0.224
F 0.019 0.859 0.603
F 0.644 0.050 0.786
F 0.447 0.616 0.996
F 0.731 0.112 0.490
Mn has 6 F at 1.71–1.96 Å; Co has 6 F at 1.85–2.04 Å.
By those neighbours, the Mn polyhedra share corners with one another and form sheets; the Co polyhedra share corners with one another and form sheets. All the bonds between cations and anions together form a three-dimensional network.
Volume 13.53 Å³/atom. Energy +41.4 meV/atom above DFT's lowest, where the learned potential had +26.7 above its own lowest of these.
On the final k-mesh, 6×5×4, the largest force is 0.044 eV/Å.
It is a metal, with 0.165 states per eV and atom at the Fermi level (0.052 up and 0.113 down), whose weight in the atoms' spheres is 59% Co d, 23% Mn d and 16% F p.
The net moment's size is 26.92 μB for the 34 atoms, with F 0.02 to 0.19, Mn 2.83 to 3.17 and Co 2.97 to 3.05 in the atoms' spheres.
The relaxation and the bands in r²SCAN+rVV10 took 15930 s on 60 CPU cores (Intel(R) Xeon(R) Processor), not counting earlier runs of it.

S55, an ordered state, has 34 atoms in the cell that was calculated.
Its relaxation, from the learned potential's structure, with the volume in Å³/atom, the pressure in GPa, the largest force in eV/Å and the energy in meV/atom above the last step's:
11.878 +0.79 0.664 +4.88
11.878 +0.79 0.664 +4.88
11.642 +1.25 0.633 +4.27
11.563 +0.07 0.504 +2.92
11.726 -0.46 0.311 +0.90
11.727 -0.19 0.138 +0.18
11.678 -0.01 0.082 +0.20
11.667 +0.08 0.127 +0.03
11.679 +0.12 0.053 +0.02
11.756 -0.27 0.042 +0.07
11.707 -0.11 0.020 0.00
Relaxed:
P1; a 4.960, b 5.213, c 15.604, α 86.2, β 81.3, γ 89.8
Mn 0.333 0.538 0.240
Mn 0.724 0.087 0.464
Mn 0.946 0.012 0.006
Mn 0.446 0.512 0.007
Mn 0.563 0.484 0.774
Co 0.056 0.985 0.774
Co 0.190 0.884 0.551
Co 0.839 0.038 0.238
F 0.499 0.235 0.265
F 0.716 0.183 0.809
F 0.055 0.358 0.206
F 0.273 0.305 0.749
F 0.020 0.211 0.504
F 0.122 0.990 0.894
F 0.770 0.033 0.118
F 0.430 0.919 0.435
F 0.505 0.093 0.570
F 0.102 0.704 0.038
F 0.791 0.320 0.975
F 0.162 0.545 0.343
F 0.864 0.777 0.503
F 0.630 0.817 0.977
F 0.839 0.663 0.810
F 0.738 0.476 0.671
F 0.625 0.716 0.265
F 0.918 0.044 0.356
F 0.985 0.973 0.661
F 0.372 0.494 0.889
F 0.520 0.529 0.124
F 0.613 0.384 0.430
F 0.283 0.583 0.585
F 0.179 0.840 0.206
F 0.398 0.787 0.748
F 0.262 0.207 0.036
Mn has 6 F at 1.71–2.00 Å; Co has 6 F at 1.71–2.04 Å.
By those neighbours, the Mn polyhedra share corners with one another and form isolated groups and sheets; the Co polyhedra share corners with one another and form isolated groups. All the bonds between cations and anions together form a three-dimensional network.

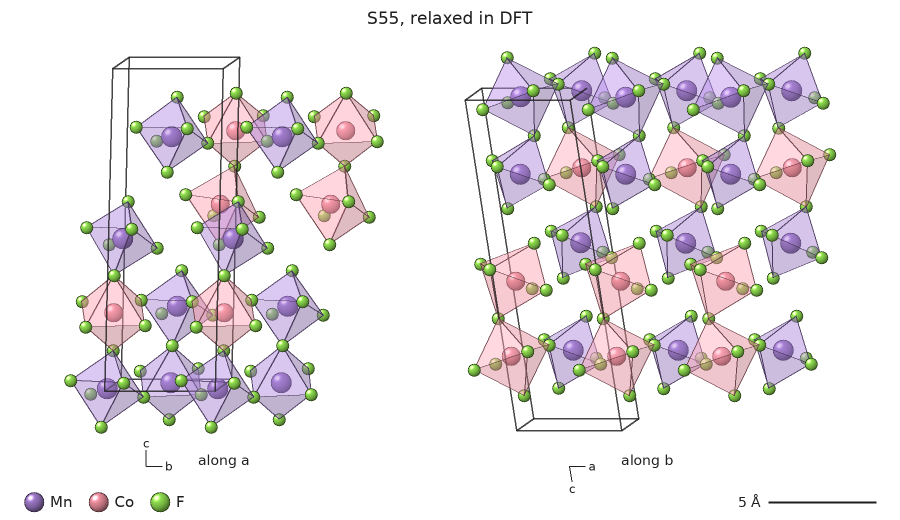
S55, relaxed in DFT, seen along a (left) and along b (right), with its conventional cell outlined. Polyhedra are drawn round Mn and Co.

Volume 11.71 Å³/atom. Energy +14.9 meV/atom above DFT's lowest, where the learned potential had +10.0 above its own lowest of these.
On the final k-mesh, 7×7×2, the largest force is 0.035 eV/Å.
It is a metal, with 0.217 states per eV and atom at the Fermi level (0.059 up and 0.159 down), whose weight in the atoms' spheres is 64% Co d, 20% Mn d and 15% F p.
The net moment's size is 27.51 μB for the 34 atoms, with F 0.04 to 0.39, Mn 2.73 to 3.67 and Co 2.89 to 3.19 in the atoms' spheres.
The relaxation and the bands in r²SCAN+rVV10 took 16111 s on 60 CPU cores (Intel(R) Xeon(R) Processor), not counting earlier runs of it.
The density of states per eV and atom, smeared by 0.1 eV, against the energy in eV from the Fermi level. An orbital's share counts only what lies in the atoms' spheres. Energies with no states are left out. Columns: total, F p, Mn d, Co d, up, down.
-7.8: 0.06 0.03 0.01 0.01 0.06 0.00
-7.6: 0.28 0.15 0.04 0.03 0.28 0.00
-7.4: 0.35 0.20 0.05 0.03 0.33 0.02
-7.2: 0.63 0.37 0.08 0.06 0.46 0.17
-7.0: 0.59 0.34 0.06 0.06 0.36 0.23
-6.8: 0.65 0.37 0.08 0.05 0.44 0.21
-6.6: 1.00 0.58 0.15 0.07 0.61 0.39
-6.4: 0.93 0.54 0.14 0.07 0.57 0.36
-6.2: 0.84 0.49 0.12 0.05 0.55 0.29
-6.0: 1.01 0.61 0.13 0.05 0.56 0.45
-5.8: 1.06 0.66 0.12 0.06 0.51 0.55
-5.6: 0.99 0.63 0.09 0.05 0.40 0.59
-5.4: 0.91 0.57 0.08 0.07 0.38 0.53
-5.2: 0.87 0.53 0.08 0.09 0.41 0.47
-5.0: 0.82 0.51 0.08 0.07 0.39 0.43
-4.8: 0.80 0.52 0.07 0.05 0.38 0.42
-4.6: 0.84 0.56 0.06 0.06 0.42 0.42
-4.4: 0.87 0.60 0.05 0.05 0.43 0.44
-4.2: 0.96 0.68 0.05 0.05 0.47 0.49
-4.0: 1.09 0.80 0.05 0.05 0.59 0.50
-3.8: 1.25 0.95 0.04 0.06 0.72 0.54
-3.6: 1.46 1.14 0.04 0.05 0.75 0.71
-3.4: 1.45 1.14 0.03 0.06 0.59 0.86
-3.2: 1.23 0.95 0.03 0.07 0.51 0.72
-3.0: 0.76 0.56 0.03 0.07 0.42 0.35
-2.8: 0.85 0.59 0.06 0.09 0.46 0.39
-2.6: 1.06 0.67 0.12 0.14 0.55 0.51
-2.4: 0.75 0.37 0.18 0.13 0.55 0.19
-2.2: 0.72 0.36 0.20 0.09 0.50 0.22
-2.0: 0.59 0.23 0.20 0.11 0.57 0.03
-1.8: 0.59 0.24 0.21 0.10 0.59 0.00
-1.6: 0.40 0.16 0.12 0.09 0.40 0.00
-1.4: 0.40 0.17 0.10 0.11 0.40 0.00
-1.2: 0.25 0.11 0.05 0.06 0.25 0.00
-1.0: 0.07 0.03 0.01 0.02 0.06 0.01
-0.8: 0.15 0.02 0.02 0.11 0.02 0.13
-0.6: 0.20 0.03 0.04 0.12 0.06 0.14
-0.4: 0.16 0.02 0.04 0.09 0.06 0.11
-0.2: 0.19 0.03 0.05 0.09 0.08 0.11
0.0: 0.28 0.04 0.05 0.18 0.07 0.22
0.2: 0.03 0.01 0.01 0.02 0.01 0.02
0.6: 0.01 0.00 0.00 0.00 0.00 0.00
0.8: 0.17 0.03 0.04 0.09 0.05 0.12
1.0: 0.27 0.05 0.06 0.15 0.08 0.19
1.2: 0.23 0.04 0.07 0.10 0.10 0.13
1.4: 0.28 0.05 0.12 0.08 0.17 0.11
1.6: 0.25 0.05 0.13 0.05 0.16 0.09
1.8: 0.50 0.09 0.30 0.07 0.22 0.27
2.0: 0.66 0.11 0.44 0.07 0.17 0.50
2.2: 0.53 0.08 0.35 0.07 0.08 0.45
2.4: 0.68 0.09 0.45 0.08 0.11 0.57
2.6: 0.53 0.06 0.36 0.07 0.03 0.50
2.8: 0.39 0.04 0.23 0.10 0.00 0.39
3.0: 0.33 0.04 0.19 0.08 0.00 0.33
3.2: 0.24 0.04 0.15 0.04 0.00 0.24
3.4: 0.29 0.05 0.18 0.04 0.00 0.29
3.6: 0.27 0.04 0.16 0.05 0.00 0.27
3.8: 0.26 0.05 0.15 0.04 0.00 0.26
4.0: 0.15 0.03 0.09 0.02 0.00 0.15
4.2: 0.06 0.01 0.04 0.00 0.00 0.06
4.4: 0.10 0.02 0.07 0.00 0.00 0.10
4.6: 0.08 0.01 0.06 0.00 0.00 0.08
4.8: 0.03 0.01 0.03 0.00 0.00 0.03
6.4: 0.01 0.00 0.00 0.00 0.01 0.00
6.6: 0.01 0.00 0.00 0.00 0.01 0.00
6.8: 0.01 0.00 0.00 0.00 0.01 0.00
7.0: 0.02 0.00 0.00 0.00 0.01 0.01
7.2: 0.04 0.00 0.00 0.00 0.03 0.01
7.4: 0.03 0.00 0.00 0.00 0.02 0.01
7.6: 0.04 0.00 0.00 0.00 0.02 0.02
7.8: 0.07 0.01 0.00 0.00 0.04 0.03
8.0: 0.05 0.01 0.00 0.00 0.04 0.02
8.2: 0.06 0.01 0.00 0.00 0.03 0.03
8.4: 0.10 0.01 0.00 0.00 0.06 0.04
8.6: 0.06 0.01 0.00 0.00 0.03 0.03
8.8: 0.09 0.01 0.00 0.00 0.05 0.04
9.0: 0.10 0.02 0.00 0.00 0.05 0.05
9.2: 0.08 0.01 0.00 0.00 0.05 0.03
9.4: 0.10 0.02 0.00 0.00 0.05 0.05
9.6: 0.10 0.02 0.00 0.00 0.05 0.05
9.8: 0.10 0.02 0.00 0.00 0.05 0.05
10.0: 0.11 0.02 0.00 0.00 0.06 0.05
10.2: 0.13 0.02 0.00 0.00 0.06 0.06
10.4: 0.13 0.02 0.00 0.00 0.07 0.06
10.6: 0.16 0.02 0.00 0.00 0.08 0.08
10.8: 0.16 0.02 0.00 0.00 0.08 0.07
11.0: 0.18 0.03 0.00 0.00 0.10 0.08
11.2: 0.18 0.03 0.00 0.00 0.11 0.07
11.4: 0.21 0.03 0.00 0.00 0.11 0.10
11.6: 0.21 0.03 0.00 0.00 0.10 0.11
11.8: 0.25 0.04 0.00 0.00 0.14 0.11
12.0: 0.24 0.03 0.00 0.00 0.14 0.10
12.2: 0.25 0.04 0.00 0.00 0.12 0.13
12.4: 0.28 0.04 0.00 0.00 0.14 0.14
12.6: 0.27 0.04 0.00 0.00 0.15 0.12
12.8: 0.30 0.04 0.00 0.00 0.16 0.14
13.0: 0.30 0.04 0.00 0.00 0.16 0.14
13.2: 0.32 0.04 0.00 0.00 0.15 0.17
13.4: 0.30 0.04 0.00 0.00 0.15 0.15
13.6: 0.31 0.04 0.00 0.00 0.16 0.15
13.8: 0.31 0.04 0.00 0.00 0.16 0.15
14.0: 0.31 0.04 0.00 0.00 0.15 0.17

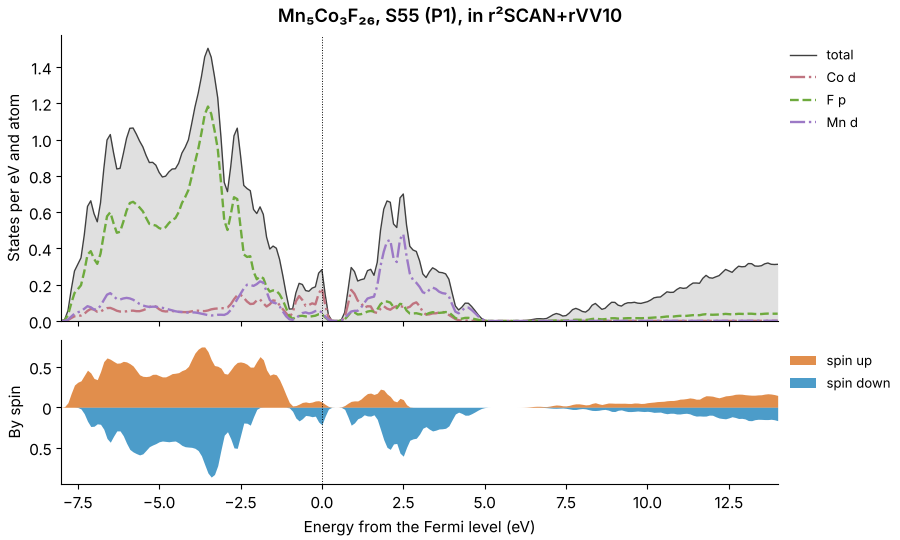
Density of states of S55, smeared by 0.1 eV. It is a metal. No bands along a path were calculated for this cell of 34 atoms.

S56, an ordered state of polymorph S61, has 34 atoms in the cell that was calculated.
The relaxation didn't finish. Its last structure:
P1; a 4.989, b 5.321, c 15.314, α 88.5, β 88.9, γ 90.0
Mn 0.969 0.973 0.739
Mn 0.451 0.333 0.215
Mn 0.120 0.311 0.539
Mn 0.622 0.997 0.413
Mn 0.461 0.404 0.971
Co 0.965 0.902 0.975
Co 0.467 0.470 0.734
Co 0.949 0.837 0.210
F 0.787 0.693 0.712
F 0.749 0.529 0.186
F 0.265 0.784 0.762
F 0.259 0.623 0.237
F 0.450 0.170 0.502
F 0.065 0.868 0.094
F 0.584 0.440 0.858
F 0.645 0.743 0.483
F 0.311 0.486 0.618
F 0.641 0.690 0.999
F 0.281 0.117 0.944
F 0.953 0.115 0.459
F 0.150 0.544 0.462
F 0.167 0.592 0.944
F 0.632 0.044 0.182
F 0.818 0.829 0.329
F 0.667 0.151 0.718
F 0.093 0.021 0.625
F 0.609 0.280 0.338
F 0.343 0.371 0.083
F 0.858 0.927 0.852
F 0.824 0.413 0.583
F 0.329 0.900 0.369
F 0.145 0.256 0.768
F 0.141 0.152 0.234
F 0.755 0.214 0.998
Mn has 6 F at 1.70–2.10 Å; Co has 6 F at 1.87–2.02 Å.
By those neighbours, the Mn polyhedra share corners with one another and form chains; the Co polyhedra share corners with one another and form isolated groups. All the bonds between cations and anions together form a three-dimensional network.
Volume 11.95 Å³/atom. Energy +15.2 meV/atom above DFT's lowest, where the learned potential had +11.0 above its own lowest of these.
On the final k-mesh, 5×5×2, the largest force is 0.139 eV/Å.
The gap is 0.09 eV, and the smallest direct one 0.11 eV.
The valence top lies at k = (0.400, 0.400, 0.000) in the calculated cell's axes in the down spin, and is 87% Co d and 11% F p. Its inverse masses along x, y and z are 0.04, 0.09 and 0.01 per electron mass.
The conduction bottom lies at k = (0.000, 0.000, 0.000) in the calculated cell's axes in the down spin, and is 85% Co d and 12% F p. Its inverse masses along x, y and z are 0.09, 0.10 and 0.00 per electron mass.
The net moment's size is 25.91 μB for the 34 atoms, with F 0.03 to 0.20, Mn 2.69 to 3.59 and Co 2.75 to 3.08 in the atoms' spheres.
The relaxation and the bands in r²SCAN+rVV10 took 20089 s on 60 CPU cores (Intel(R) Xeon(R) Processor), not counting earlier runs of it.

S59, an ordered state of polymorph S55, has 34 atoms in the cell that was calculated.
Relaxed:
P1; a 4.934, b 5.208, c 15.694, α 86.0, β 81.7, γ 90.0
Mn 0.334 0.539 0.240
Mn 0.066 0.989 0.779
Mn 0.712 0.081 0.460
Mn 0.163 0.892 0.550
Mn 0.570 0.488 0.776
Co 0.947 0.011 0.010
Co 0.452 0.511 0.008
Co 0.837 0.039 0.235
F 0.499 0.236 0.268
F 0.725 0.182 0.809
F 0.054 0.359 0.205
F 0.279 0.309 0.747
F 0.010 0.206 0.505
F 0.139 0.997 0.888
F 0.752 0.023 0.123
F 0.424 0.915 0.431
F 0.498 0.081 0.566
F 0.114 0.700 0.036
F 0.790 0.322 0.976
F 0.157 0.545 0.342
F 0.858 0.767 0.502
F 0.637 0.818 0.976
F 0.853 0.666 0.810
F 0.747 0.481 0.673
F 0.624 0.715 0.268
F 0.912 0.042 0.355
F 0.000 0.979 0.668
F 0.381 0.497 0.886
F 0.523 0.527 0.127
F 0.604 0.380 0.429
F 0.283 0.599 0.583
F 0.178 0.841 0.206
F 0.406 0.793 0.747
F 0.264 0.203 0.036
Mn has 5 or 6 F at 1.71–2.00 Å; Co has 6 F at 1.85–2.01 Å.
By those neighbours, the Mn polyhedra share corners and edges with one another and form isolated groups and sheets; the Co polyhedra share corners with one another and form sheets. All the bonds between cations and anions together form a three-dimensional network.
Volume 11.71 Å³/atom. Energy +21.9 meV/atom above DFT's lowest, where the learned potential had +11.3 above its own lowest of these.
On the final k-mesh, 5×5×2, the largest force is 0.036 eV/Å.
The gap is 0.04 eV, and the smallest direct one 0.16 eV.
The valence top lies at k = (0.400, 0.000, 0.000) in the calculated cell's axes in the down spin, and is 88% Co d and 11% F p. Its inverse masses along x, y and z are 0.29, 0.08 and 0.01 per electron mass.
The conduction bottom lies at k = (0.000, 0.000, 0.500) in the calculated cell's axes in the down spin, and is 87% Co d and 11% F p. Its inverse masses along x, y and z are 0.10, 0.13 and 0.01 per electron mass.
The net moment's size is 28.00 μB for the 34 atoms, with F 0.02 to 0.22, Mn 2.75 to 3.67 and Co 2.97 to 3.21 in the atoms' spheres.
The relaxation and the bands in r²SCAN+rVV10 took 10352 s on 60 CPU cores (Intel(R) Xeon(R) Processor).

S61, an ordered state, has 34 atoms in the cell that was calculated.
Relaxed:
P1; a 4.987, b 5.308, c 15.253, α 88.3, β 88.9, γ 89.8
Mn 0.457 0.661 0.784
Mn 0.130 0.686 0.460
Mn 0.624 0.997 0.587
Mn 0.463 0.586 0.023
Mn 0.457 0.518 0.261
Co 0.959 0.013 0.263
Co 0.963 0.086 0.024
Co 0.958 0.157 0.786
F 0.745 0.322 0.288
F 0.754 0.473 0.809
F 0.276 0.233 0.237
F 0.277 0.379 0.758
F 0.461 0.809 0.503
F 0.069 0.125 0.907
F 0.578 0.543 0.148
F 0.658 0.237 0.511
F 0.330 0.502 0.378
F 0.642 0.292 0.997
F 0.285 0.881 0.049
F 0.959 0.860 0.547
F 0.156 0.435 0.533
F 0.160 0.403 0.051
F 0.630 0.945 0.815
F 0.812 0.167 0.667
F 0.629 0.809 0.283
F 0.113 0.965 0.381
F 0.592 0.707 0.669
F 0.344 0.618 0.897
F 0.858 0.054 0.141
F 0.840 0.585 0.417
F 0.327 0.099 0.629
F 0.159 0.700 0.231
F 0.154 0.839 0.762
F 0.767 0.770 0.996
Mn has 6 F at 1.70–2.02 Å; Co has 6 F at 1.85–2.02 Å.
By those neighbours, the Mn polyhedra share corners with one another and form sheets; the Co polyhedra share corners with one another and form isolated groups. All the bonds between cations and anions together form a three-dimensional network.
Volume 11.87 Å³/atom. Energy +15.1 meV/atom above DFT's lowest, where the learned potential had +11.9 above its own lowest of these.
On the final k-mesh, 7×6×2, the largest force is 0.039 eV/Å.
The gap is 0.25 eV, and the smallest direct one 0.29 eV.
The valence top lies at k = (0.000, 0.500, 0.500) in the calculated cell's axes in the down spin, and is 90% Co d and 9% F p. Its inverse masses along x, y and z are 0.09, 0.18 and 0.03 per electron mass.
The conduction bottom lies at k = (0.000, 0.000, 0.000) in the calculated cell's axes in the down spin, and is 84% Co d and 14% F p. Its inverse masses along x, y and z are 0.08, 0.07 and 0.00 per electron mass.
The net moment's size is 26.00 μB for the 34 atoms, with F 0.03 to 0.19, Mn 2.70 to 3.52 and Co 2.81 to 3.08 in the atoms' spheres.
The relaxation and the bands in r²SCAN+rVV10 took 15285 s on 60 CPU cores (Intel(R) Xeon(R) Processor), not counting earlier runs of it.

S679, an ordered state, has 34 atoms in the cell that was calculated.
Relaxed:
P1; a 7.223, b 7.253, c 8.415, α 74.1, β 85.8, γ 87.7
Mn 0.080 0.540 0.955
Mn 0.125 0.708 0.512
Mn 0.580 0.039 0.956
Mn 0.125 0.204 0.527
Mn 0.625 0.209 0.511
Co 0.880 0.796 0.136
Co 0.621 0.706 0.531
Co 0.379 0.295 0.135
F 0.060 0.820 0.289
F 0.060 0.953 0.575
F 0.199 0.192 0.312
F 0.870 0.497 0.889
F 0.888 0.636 0.569
F 0.655 0.790 0.005
F 0.474 0.020 0.162
F 0.191 0.594 0.742
F 0.026 0.797 0.929
F 0.366 0.776 0.458
F 0.808 0.065 0.042
F 0.562 0.710 0.730
F 0.194 0.456 0.462
F 0.554 0.326 0.289
F 0.571 0.430 0.569
F 0.699 0.706 0.314
F 0.369 0.994 0.893
F 0.364 0.129 0.576
F 0.154 0.292 0.002
F 0.972 0.519 0.161
F 0.687 0.087 0.743
F 0.526 0.296 0.929
F 0.890 0.278 0.460
F 0.307 0.564 0.043
F 0.061 0.217 0.724
F 0.681 0.985 0.459
Mn has 6 F at 1.72–2.02 Å; Co has 6 F at 1.71–2.05 Å.
By those neighbours, the Mn polyhedra share corners with one another and form sheets; the Co polyhedra share corners with one another and form isolated groups. All the bonds between cations and anions together form a three-dimensional network.
Volume 12.43 Å³/atom. Energy +46.8 meV/atom above DFT's lowest, where the learned potential had +33.1 above its own lowest of these.
On the final k-mesh, 5×5×4, the largest force is 0.024 eV/Å.
It is a metal, with 0.211 states per eV and atom at the Fermi level (0.055 up and 0.157 down), whose weight in the atoms' spheres is 65% Co d, 19% Mn d and 16% F p.
The net moment's size is 27.93 μB for the 34 atoms, with F 0.04 to 0.37, Mn 2.74 to 3.63 and Co 3.02 to 3.16 in the atoms' spheres.
The relaxation and the bands in r²SCAN+rVV10 took 14781 s on 60 CPU cores (Intel(R) Xeon(R) Processor), not counting earlier runs of it.

S74, an ordered state of polymorph S61, has 34 atoms in the cell that was calculated.
Relaxed:
P1; a 5.036, b 5.303, c 15.262, α 88.3, β 89.6, γ 89.7
Mn 0.962 0.988 0.739
Mn 0.120 0.314 0.538
Mn 0.621 0.000 0.412
Mn 0.466 0.418 0.977
Mn 0.457 0.484 0.740
Co 0.460 0.343 0.217
Co 0.967 0.917 0.977
Co 0.953 0.850 0.211
F 0.746 0.679 0.716
F 0.765 0.560 0.187
F 0.261 0.793 0.765
F 0.261 0.624 0.238
F 0.449 0.178 0.499
F 0.088 0.874 0.092
F 0.588 0.453 0.864
F 0.641 0.749 0.485
F 0.314 0.487 0.619
F 0.643 0.704 0.003
F 0.290 0.132 0.948
F 0.951 0.120 0.458
F 0.146 0.553 0.462
F 0.176 0.606 0.946
F 0.638 0.057 0.180
F 0.817 0.830 0.332
F 0.653 0.173 0.719
F 0.093 0.031 0.624
F 0.609 0.286 0.334
F 0.343 0.385 0.089
F 0.856 0.951 0.856
F 0.830 0.419 0.583
F 0.331 0.905 0.368
F 0.163 0.302 0.772
F 0.134 0.143 0.234
F 0.759 0.229 0.004
Mn has 6 F at 1.70–2.03 Å; Co has 6 F at 1.83–2.06 Å.
By those neighbours, the Mn polyhedra share corners with one another and form sheets; the Co polyhedra share corners with one another and form sheets. All the bonds between cations and anions together form a three-dimensional network.
Volume 11.98 Å³/atom. Energy +28.4 meV/atom above DFT's lowest, where the learned potential had +13.7 above its own lowest of these.
On the final k-mesh, 7×6×2, the largest force is 0.022 eV/Å.
It is a metal, with 0.134 states per eV and atom at the Fermi level (0.017 up and 0.118 down), whose weight in the atoms' spheres is 77% Co d, 12% F p and 10% Mn d.
The net moment's size is 27.99 μB for the 34 atoms, with F 0.02 to 0.23, Mn 2.71 to 3.71 and Co 2.90 to 3.20 in the atoms' spheres.
The relaxation and the bands in r²SCAN+rVV10 took 12896 s on 60 CPU cores (Intel(R) Xeon(R) Processor), not counting earlier runs of it.

S763, an ordered state, has 34 atoms in the cell that was calculated.
Relaxed:
P1; a 7.175, b 7.187, c 8.403, α 100.3, β 100.9, γ 94.2
Mn 0.954 0.427 0.034
Mn 0.530 0.064 0.473
Mn 0.454 0.927 0.033
Mn 0.030 0.563 0.473
Mn 0.452 0.425 0.040
Co 0.034 0.069 0.489
Co 0.951 0.923 0.034
Co 0.534 0.570 0.491
F 0.802 0.517 0.536
F 0.114 0.344 0.531
F 0.358 0.305 0.841
F 0.530 0.184 0.106
F 0.266 0.625 0.428
F 0.957 0.790 0.428
F 0.509 0.566 0.690
F 0.549 0.553 0.261
F 0.202 0.383 0.105
F 0.882 0.171 0.980
F 0.915 0.416 0.243
F 0.988 0.439 0.838
F 0.704 0.473 0.981
F 0.379 0.671 0.979
F 0.027 0.684 0.106
F 0.863 0.798 0.835
F 0.207 0.979 0.985
F 0.701 0.879 0.100
F 0.045 0.049 0.259
F 0.008 0.068 0.689
F 0.302 0.019 0.535
F 0.765 0.124 0.426
F 0.418 0.916 0.243
F 0.485 0.937 0.836
F 0.613 0.845 0.533
F 0.458 0.291 0.426
Mn has 5 or 6 F at 1.72–2.02 Å; Co has 6 F at 1.72–2.01 Å.
By those neighbours, the Mn polyhedra share corners with one another and form sheets; the Co polyhedra share corners with one another and form isolated groups. All the bonds between cations and anions together form sheets.
Volume 12.24 Å³/atom. Energy +53.7 meV/atom above DFT's lowest, where the learned potential had +34.5 above its own lowest of these.
On the final k-mesh, 4×4×3, the largest force is 0.041 eV/Å.
The gap is 0.37 eV, and the smallest direct one 1.31 eV.
The valence top lies at k = (0.500, 0.500, 0.333) in the calculated cell's axes in the up spin, and is 71% Mn d and 26% F p. Its inverse masses along x, y and z are 1.06, 1.05 and 0.00 per electron mass.
The conduction bottom lies at k = (0.000, 0.000, 0.000) in the calculated cell's axes in the down spin, and is 84% Co d and 14% F p. Its inverse masses along x, y and z are 0.02, 0.07 and 0.30 per electron mass.
The net moment's size is 30.00 μB for the 34 atoms, with F 0.04 to 0.38, Mn 2.83 to 3.65 and Co 3.19 in the atoms' spheres.
The relaxation and the bands in r²SCAN+rVV10 took 65.85 CPU core-hours.

S85, an ordered state of polymorph S91, has 34 atoms in the cell that was calculated.
Its relaxation, from the learned potential's structure, with the volume in Å³/atom, the pressure in GPa, the largest force in eV/Å and the energy in meV/atom above the last step's:
11.980 +0.57 0.423 +2.13
11.742 +1.03 0.403 +2.39
11.908 -0.14 0.087 +0.36
11.896 -0.19 0.135 +0.90
11.893 +0.14 0.056 +0.12
11.910 -0.01 0.033 0.00
Relaxed:
P1; a 5.024, b 5.304, c 15.373, α 82.8, β 85.3, γ 89.1
Mn 0.501 0.545 0.255
Mn 0.301 0.801 0.452
Mn 0.765 0.420 0.578
Mn 0.061 0.126 0.014
Mn 0.598 0.665 0.778
Co 0.097 0.170 0.772
Co 0.560 0.624 0.015
Co 0.997 0.042 0.259
F 0.314 0.260 0.246
F 0.298 0.498 0.761
F 0.213 0.741 0.227
F 0.422 0.960 0.750
F 0.098 0.549 0.525
F 0.182 0.126 0.899
F 0.945 0.131 0.129
F 0.773 0.222 0.498
F 0.229 0.996 0.531
F 0.768 0.948 0.996
F 0.354 0.300 0.033
F 0.384 0.543 0.373
F 0.609 0.680 0.506
F 0.887 0.426 0.985
F 0.767 0.365 0.808
F 0.746 0.665 0.663
F 0.792 0.354 0.284
F 0.029 0.901 0.387
F 0.943 0.208 0.655
F 0.473 0.669 0.891
F 0.618 0.556 0.140
F 0.502 0.019 0.387
F 0.459 0.311 0.623
F 0.687 0.829 0.256
F 0.890 0.842 0.799
F 0.235 0.826 0.043
Mn has 6 F at 1.70–1.96 Å; Co has 6 F at 1.94–2.03 Å.
By those neighbours, the Mn polyhedra share corners with one another and form isolated groups and chains; no two Co share an anion. All the bonds between cations and anions together form a three-dimensional network.

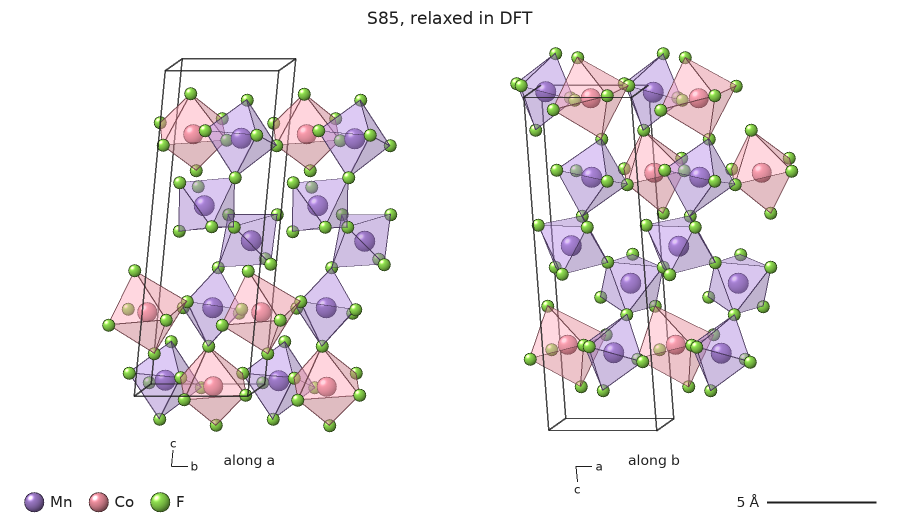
S85, relaxed in DFT, seen along a (left) and along b (right), with its conventional cell outlined. Polyhedra are drawn round Mn and Co.

Volume 11.91 Å³/atom. Energy +11.2 meV/atom above DFT's lowest, where the learned potential had +14.5 above its own lowest of these.
On the final k-mesh, 5×5×2, the largest force is 0.034 eV/Å.
The gap is 0.65 eV, and the smallest direct one 1.25 eV.
The valence top lies at k = (-0.400, 0.400, 0.500) in the calculated cell's axes in the down spin, and is 88% Co d and 11% F p. Its inverse masses along x, y and z are 0.03, 0.05 and 0.02 per electron mass.
The conduction bottom lies at k = (0.000, 0.000, 0.000) in the calculated cell's axes in the up spin, and is 69% Mn d and 24% F p. Its inverse masses along x, y and z are 0.27, 0.35 and 0.02 per electron mass.
The net moment's size is 24.00 μB for the 34 atoms, with F 0.03 to 0.09, Mn 2.70 to 2.84 and Co 2.67 to 2.69 in the atoms' spheres.
The relaxation and the bands in r²SCAN+rVV10 took 106.33 CPU core-hours.
The density of states per eV and atom, smeared by 0.1 eV, against the energy in eV from the valence top. An orbital's share counts only what lies in the atoms' spheres. Energies with no states are left out. Columns: total, F p, Mn d, Co d, up, down.
-8.0: 0.16 0.09 0.03 0.00 0.16 0.00
-7.8: 0.30 0.18 0.05 0.01 0.27 0.03
-7.6: 0.63 0.38 0.10 0.02 0.41 0.21
-7.4: 0.71 0.43 0.11 0.02 0.46 0.25
-7.2: 0.62 0.39 0.09 0.02 0.34 0.29
-7.0: 0.85 0.50 0.16 0.02 0.44 0.41
-6.8: 0.93 0.54 0.18 0.03 0.55 0.38
-6.6: 0.79 0.46 0.14 0.03 0.58 0.21
-6.4: 0.98 0.59 0.16 0.03 0.64 0.34
-6.2: 0.93 0.58 0.12 0.03 0.50 0.42
-6.0: 1.09 0.71 0.11 0.03 0.46 0.63
-5.8: 1.07 0.70 0.11 0.02 0.42 0.65
-5.6: 0.79 0.52 0.09 0.01 0.28 0.51
-5.4: 0.59 0.40 0.05 0.01 0.18 0.41
-5.2: 0.65 0.44 0.05 0.02 0.29 0.36
-5.0: 0.77 0.52 0.06 0.04 0.42 0.36
-4.8: 0.79 0.54 0.05 0.04 0.42 0.37
-4.6: 0.81 0.57 0.04 0.04 0.42 0.39
-4.4: 0.94 0.68 0.04 0.04 0.50 0.44
-4.2: 1.10 0.83 0.04 0.04 0.61 0.50
-4.0: 1.29 1.00 0.04 0.04 0.69 0.60
-3.8: 1.51 1.20 0.04 0.04 0.80 0.71
-3.6: 1.58 1.28 0.04 0.03 0.73 0.86
-3.4: 1.24 1.00 0.04 0.03 0.45 0.79
-3.2: 0.78 0.59 0.05 0.04 0.30 0.48
-3.0: 0.61 0.39 0.08 0.07 0.36 0.26
-2.8: 0.75 0.43 0.14 0.10 0.51 0.23
-2.6: 0.68 0.36 0.20 0.06 0.51 0.17
-2.4: 0.63 0.33 0.19 0.05 0.47 0.17
-2.2: 0.32 0.15 0.12 0.02 0.28 0.04
-2.0: 0.34 0.13 0.13 0.06 0.34 0.00
-1.8: 0.52 0.15 0.12 0.21 0.52 0.00
-1.6: 0.70 0.17 0.10 0.39 0.70 0.00
-1.4: 0.59 0.15 0.06 0.36 0.59 0.00
-1.2: 0.25 0.06 0.01 0.16 0.25 0.00
-1.0: 0.01 0.00 0.00 0.01 0.01 0.00
-0.4: 0.05 0.00 0.00 0.04 0.00 0.05
-0.2: 0.45 0.03 0.02 0.38 0.00 0.45
0.0: 0.37 0.03 0.01 0.31 0.00 0.37
0.2: 0.02 0.00 0.00 0.02 0.00 0.02
0.6: 0.04 0.01 0.03 0.00 0.04 0.00
0.8: 0.22 0.05 0.14 0.00 0.22 0.00
1.0: 0.25 0.06 0.16 0.01 0.25 0.00
1.2: 0.30 0.07 0.19 0.02 0.23 0.07
1.4: 0.74 0.11 0.52 0.06 0.21 0.54
1.6: 0.92 0.13 0.68 0.05 0.17 0.74
1.8: 0.63 0.09 0.43 0.06 0.11 0.52
2.0: 0.60 0.08 0.32 0.15 0.10 0.50
2.2: 0.41 0.06 0.23 0.10 0.04 0.37
2.4: 0.55 0.09 0.32 0.10 0.10 0.45
2.6: 0.40 0.06 0.24 0.06 0.01 0.39
2.8: 0.12 0.02 0.08 0.01 0.00 0.12
3.0: 0.13 0.02 0.07 0.02 0.00 0.13
3.2: 0.17 0.03 0.08 0.05 0.00 0.17
3.4: 0.25 0.03 0.05 0.16 0.00 0.25
3.6: 0.26 0.04 0.07 0.14 0.00 0.26
3.8: 0.24 0.05 0.09 0.09 0.00 0.24
4.0: 0.20 0.04 0.06 0.09 0.00 0.20
4.2: 0.05 0.01 0.02 0.03 0.00 0.05

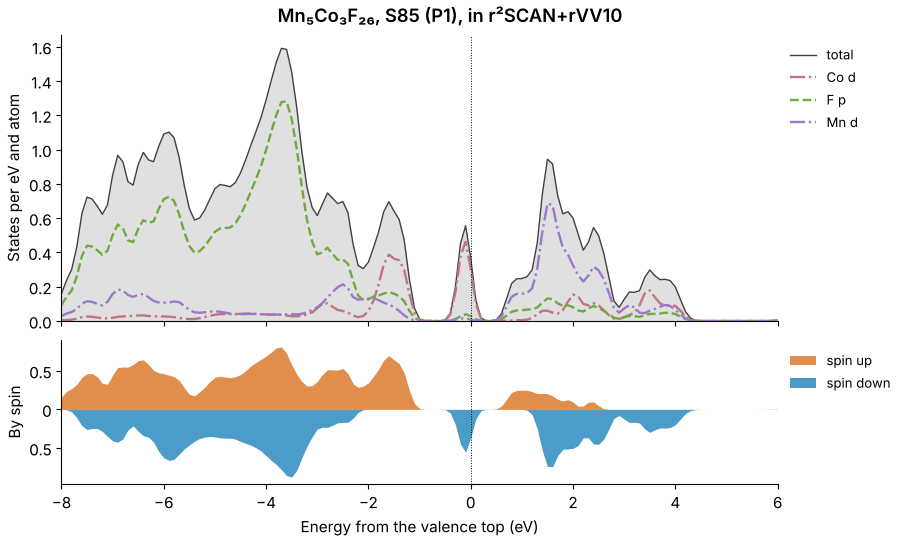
Density of states of S85, smeared by 0.1 eV. The gap on the k-mesh is 0.65 eV. The valence top has most weight on Co d, and the conduction bottom on Mn d. No bands along a path were calculated for this cell of 34 atoms.

S9, an ordered state, assigned to no polymorph, has 34 atoms in the cell that was calculated.
Its relaxation, from the learned potential's structure, with the volume in Å³/atom, the pressure in GPa, the largest force in eV/Å and the energy in meV/atom above the last step's:
11.971 +0.88 0.654 +15.04
11.733 +1.41 0.681 +14.75
11.769 -0.47 0.716 +12.23
11.769 -0.45 0.719 +12.25
11.535 +0.13 0.816 +12.38
11.546 +0.63 0.688 +5.12
11.458 +2.76 2.637 +9.24
11.709 +0.61 0.554 +2.78
11.754 -0.23 0.382 +0.71
11.730 -0.22 0.123 +0.19
11.699 +0.12 0.088 +0.05
11.700 +0.24 0.048 +0.02
11.730 +0.06 0.051 0.00
11.755 -0.14 0.016 0.00
Relaxed:
P1; a 4.966, b 5.231, c 15.569, α 90.5, β 98.8, γ 90.3
Mn 0.579 0.691 0.250
Mn 0.711 0.626 0.482
Mn 0.956 0.201 0.013
Mn 0.078 0.190 0.251
Mn 0.355 0.640 0.784
Co 0.840 0.138 0.777
Co 0.205 0.125 0.487
Co 0.458 0.701 0.015
F 0.927 0.488 0.280
F 0.546 0.349 0.816
F 0.391 0.388 0.221
F 0.042 0.452 0.757
F 0.544 0.921 0.507
F 0.015 0.170 0.900
F 0.898 0.230 0.127
F 0.986 0.810 0.446
F 0.883 0.606 0.585
F 0.140 0.906 0.040
F 0.775 0.498 0.988
F 0.515 0.650 0.366
F 0.422 0.444 0.508
F 0.640 0.023 0.987
F 0.666 0.829 0.818
F 0.426 0.616 0.680
F 0.761 0.997 0.279
F 0.263 0.150 0.371
F 0.675 0.111 0.673
F 0.276 0.668 0.896
F 0.637 0.728 0.137
F 0.866 0.333 0.449
F 0.136 0.104 0.591
F 0.227 0.893 0.221
F 0.162 0.935 0.760
F 0.272 0.380 0.042
Mn has 6 F at 1.71–2.04 Å; Co has 6 F at 1.71–2.02 Å.
By those neighbours, the Mn polyhedra share corners with one another and form isolated groups and sheets; no two Co share an anion. All the bonds between cations and anions together form sheets.

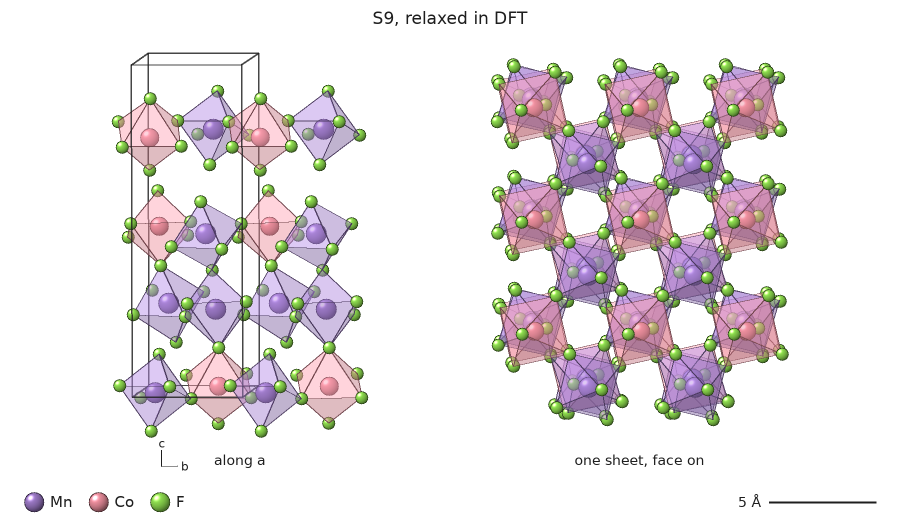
S9, relaxed in DFT, seen along a (left) and as one sheet, face on (right), with its conventional cell outlined. Polyhedra are drawn round Mn and Co.

Volume 11.75 Å³/atom. Energy +11.3 meV/atom above DFT's lowest, where the learned potential had +1.8 above its own lowest of these.
On the final k-mesh, 7×7×2, the largest force is 0.016 eV/Å.
The gap is 0.19 eV, and the smallest direct one 0.20 eV.
The valence top lies at k = (0.000, 0.429, 0.500) in the calculated cell's axes in the down spin, and is 90% Co d and 8% F p. Its inverse masses along x, y and z are 0.12, 0.18 and 0.01 per electron mass.
The conduction bottom lies at k = (0.000, 0.143, 0.500) in the calculated cell's axes in the down spin, and is 82% Co d and 15% F p. Its inverse masses along x, y and z are 0.05, 0.03 and 0.02 per electron mass.
The net moment's size is 28.00 μB for the 34 atoms, with F 0.03 to 0.40, Mn 2.76 to 3.70 and Co 2.72 to 3.17 in the atoms' spheres.
The relaxation and the bands in r²SCAN+rVV10 took 191.85 CPU core-hours.
The density of states per eV and atom, smeared by 0.1 eV, against the energy in eV from the valence top. An orbital's share counts only what lies in the atoms' spheres. Energies with no states are left out. Columns: total, F p, Mn d, Co d, up, down.
-8.0: 0.30 0.15 0.04 0.07 0.30 0.00
-7.8: 0.38 0.20 0.05 0.06 0.38 0.00
-7.6: 0.52 0.30 0.08 0.04 0.44 0.08
-7.4: 0.60 0.37 0.08 0.03 0.34 0.26
-7.2: 0.65 0.39 0.08 0.05 0.35 0.30
-7.0: 0.96 0.54 0.12 0.10 0.58 0.38
-6.8: 0.90 0.51 0.13 0.08 0.51 0.39
-6.6: 0.85 0.47 0.12 0.08 0.59 0.26
-6.4: 0.93 0.54 0.12 0.08 0.61 0.32
-6.2: 1.08 0.66 0.12 0.07 0.55 0.54
-6.0: 1.09 0.69 0.11 0.06 0.45 0.64
-5.8: 0.96 0.61 0.09 0.06 0.41 0.55
-5.6: 0.80 0.51 0.07 0.05 0.35 0.45
-5.4: 0.63 0.40 0.05 0.04 0.27 0.36
-5.2: 0.68 0.44 0.05 0.04 0.32 0.35
-5.0: 0.80 0.53 0.06 0.06 0.38 0.42
-4.8: 0.86 0.58 0.05 0.05 0.40 0.45
-4.6: 0.87 0.61 0.04 0.05 0.44 0.43
-4.4: 1.01 0.73 0.04 0.05 0.52 0.49
-4.2: 1.19 0.88 0.04 0.05 0.66 0.53
-4.0: 1.40 1.08 0.04 0.06 0.79 0.61
-3.8: 1.60 1.27 0.04 0.05 0.82 0.79
-3.6: 1.47 1.17 0.03 0.05 0.56 0.91
-3.4: 1.12 0.86 0.03 0.07 0.45 0.67
-3.2: 0.90 0.63 0.04 0.11 0.52 0.38
-3.0: 0.81 0.52 0.07 0.11 0.45 0.35
-2.8: 0.77 0.48 0.12 0.09 0.43 0.34
-2.6: 0.71 0.35 0.22 0.07 0.52 0.18
-2.4: 0.52 0.19 0.23 0.05 0.50 0.01
-2.2: 0.40 0.14 0.20 0.03 0.40 0.00
-2.0: 0.53 0.20 0.23 0.06 0.53 0.00
-1.8: 0.48 0.17 0.12 0.16 0.48 0.00
-1.6: 0.31 0.08 0.04 0.17 0.23 0.08
-1.4: 0.32 0.06 0.01 0.22 0.15 0.17
-1.2: 0.16 0.04 0.01 0.09 0.12 0.03
-1.0: 0.03 0.01 0.01 0.01 0.03 0.00
-0.8: 0.08 0.02 0.05 0.00 0.08 0.00
-0.6: 0.08 0.02 0.05 0.00 0.08 0.00
-0.4: 0.11 0.03 0.06 0.01 0.10 0.01
-0.2: 0.15 0.01 0.02 0.10 0.03 0.12
0.0: 0.17 0.01 0.00 0.14 0.00 0.17
0.2: 0.30 0.05 0.01 0.23 0.00 0.30
0.4: 0.32 0.06 0.03 0.21 0.04 0.27
0.6: 0.09 0.02 0.05 0.01 0.08 0.01
0.8: 0.07 0.02 0.04 0.00 0.07 0.00
1.0: 0.22 0.05 0.13 0.02 0.19 0.03
1.2: 0.49 0.10 0.27 0.08 0.29 0.20
1.4: 0.55 0.09 0.34 0.09 0.17 0.38
1.6: 0.46 0.07 0.29 0.07 0.08 0.38
1.8: 0.60 0.10 0.37 0.08 0.16 0.44
2.0: 0.51 0.08 0.27 0.12 0.09 0.42
2.2: 0.26 0.03 0.13 0.08 0.00 0.25
2.4: 0.35 0.03 0.25 0.04 0.00 0.35
2.6: 0.38 0.03 0.29 0.02 0.00 0.38
2.8: 0.31 0.04 0.24 0.01 0.00 0.31
3.0: 0.36 0.05 0.25 0.04 0.00 0.36
3.2: 0.24 0.04 0.14 0.05 0.00 0.24
3.4: 0.22 0.03 0.13 0.05 0.00 0.22
3.6: 0.22 0.03 0.12 0.05 0.00 0.22
3.8: 0.17 0.03 0.08 0.05 0.00 0.17
4.0: 0.08 0.01 0.04 0.02 0.00 0.08
4.2: 0.10 0.01 0.07 0.01 0.00 0.10
4.4: 0.11 0.02 0.08 0.00 0.00 0.11
4.6: 0.05 0.01 0.04 0.00 0.00 0.05
4.8: 0.01 0.00 0.01 0.00 0.00 0.01
6.0: 0.01 0.00 0.00 0.00 0.01 0.00

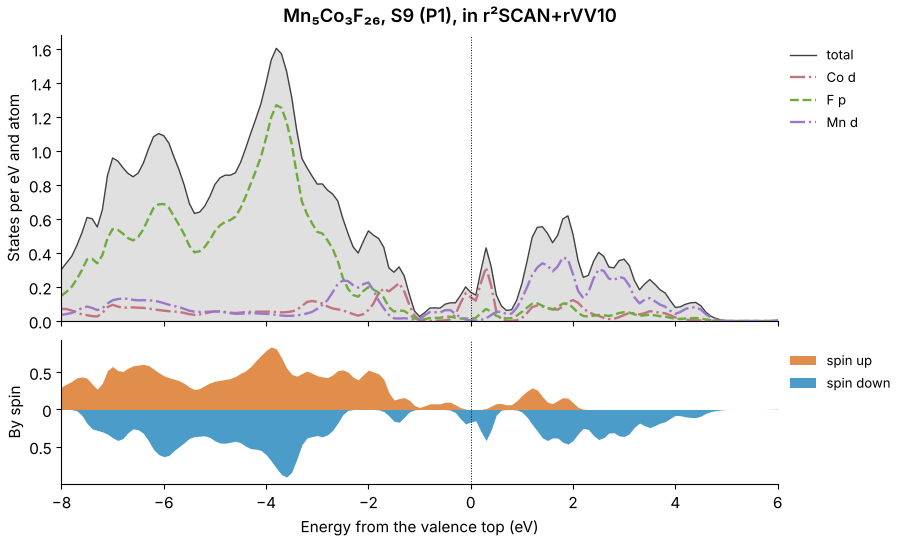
Density of states of S9, smeared by 0.1 eV. The gap on the k-mesh is 0.19 eV. The valence top has most weight on Co d, and the conduction bottom on Co d. No bands along a path were calculated for this cell of 34 atoms.
